# Powder patterns and thermal motion: Tl2GaRhF6, polymorph S1

DFT here is VASP in r²SCAN+rVV10.

The nominal charges in Tl2GaRhF6 are Tl +1, Ga +1, Rh +3 and F -1.

The phonons here are calculated in the learned interatomic potential that was used for the structure search.

A powder pattern is how a laboratory would recognise the phase. The lines' places follow from the cell by Bragg's law, λ = 2d sin θ, and their strengths from the structure factor F = Σ f·exp(−2π² g·U·g)·exp(2πi g·r), summed over the atoms. Here g is the reciprocal vector of length 1/d, r an atom's place, U its tensor of mean square displacements, and f its scattering strength. For X-rays f starts at the atomic number and falls with sin θ/λ, and for neutrons it's a fixed length, which doesn't grow with the atomic number. Both come from standard tables for neutral, natural atoms. The wavelength is set to λ = 1.5406 Å (copper Kα₁) throughout.

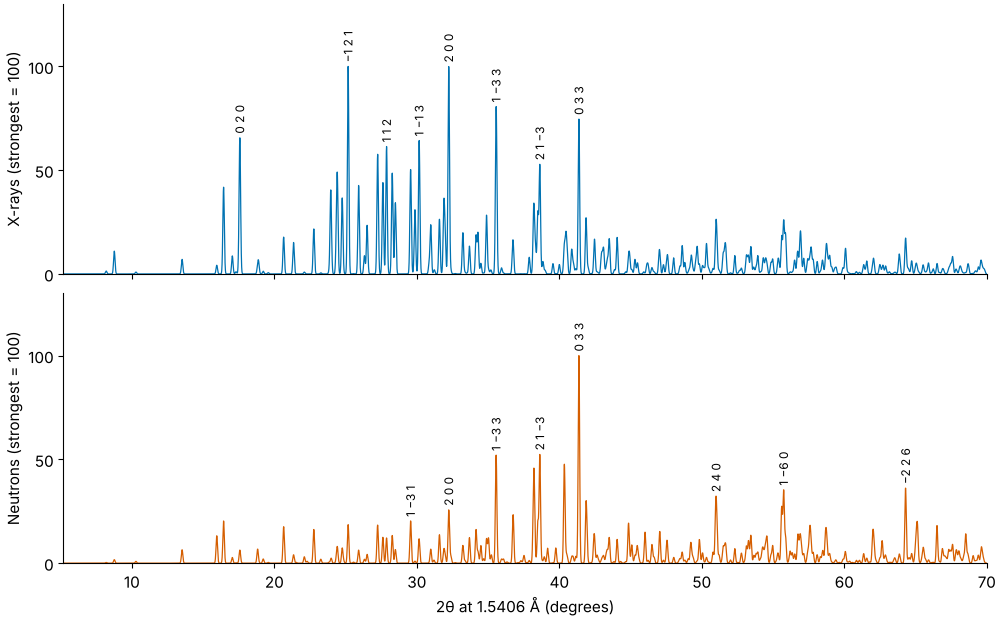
The calculated powder pattern of S1, for X-rays (top) and neutrons (bottom). Lines are given a full width of 0.12°, and some strong peaks are labelled, in the conventional cell of S1, by the reflection that adds the most at their top.

## Polymorph S1

DFT's static cell, in P-1, has a = 5.553, b = 10.394 and c = 11.184 Å, with α = 104.8°, β = 95.7° and γ = 93.6°. The thermal strain comes from the learned potential's phonons in twelve strained cells. To first order it is the elastic compliance times Σ E·γ/V, where E is a mode's energy with its zero-point part, γ its Grüneisen tensor and V the volume. At 300 K that gives 0.84%, 0.78% and 0.52% along a, b and c. The cell then has a = 5.599, b = 10.475 and c = 11.243 Å, with α = 105.0°, β = 95.9° and γ = 93.3°, which is 2.1% larger in volume. The fractional coordinates are left as DFT's.

### Thermal motion

An atom of mass m has U = Σ E·e·e*/(m·ω²), averaged over the mesh's wave vectors and summed over the branches, where E is a mode's energy with its zero-point part and e the atom's part of its eigenvector. These come from the learned potential's harmonic phonons, on a mesh of 12×6×6. A finite mesh misses a little of the longest waves' motion. At 300 K the distinct sites have the following, in Å², with B = 8π²U for the mean.

| Element and Wyckoff letter | x | y | z | Least U | Middle | Greatest | Mean U | B |
| --- | --- | --- | --- | --- | --- | --- | --- | --- |
| F i | 0.1702 | 0.3416 | 0.4705 | 0.0084 | 0.0125 | 0.0221 | 0.0143 | 1.13 |
| F i | 0.8238 | 0.1101 | 0.4101 | 0.0118 | 0.0121 | 0.0201 | 0.0146 | 1.16 |
| F i | 0.0314 | 0.0126 | 0.1751 | 0.0078 | 0.0122 | 0.0205 | 0.0135 | 1.07 |
| F i | 0.1009 | 0.1481 | 0.6351 | 0.0109 | 0.0213 | 0.0308 | 0.0210 | 1.66 |
| F i | 0.2993 | 0.5978 | 0.5403 | 0.0094 | 0.0155 | 0.0249 | 0.0166 | 1.31 |
| F i | 0.7209 | 0.9605 | 0.5750 | 0.0102 | 0.0138 | 0.0223 | 0.0154 | 1.22 |
| F i | 0.1374 | 0.8315 | 0.9724 | 0.0083 | 0.0128 | 0.0272 | 0.0161 | 1.27 |
| F i | 0.1996 | 0.5504 | 0.9374 | 0.0081 | 0.0169 | 0.0204 | 0.0151 | 1.20 |
| F i | 0.9976 | 0.5013 | 0.6731 | 0.0084 | 0.0120 | 0.0232 | 0.0145 | 1.15 |
| F i | 0.6773 | 0.5783 | 0.8938 | 0.0144 | 0.0166 | 0.0463 | 0.0258 | 2.04 |
| F i | 0.3066 | 0.0883 | 0.0190 | 0.0107 | 0.0148 | 0.0310 | 0.0188 | 1.49 |
| F i | 0.5513 | 0.6633 | 0.1258 | 0.0121 | 0.0194 | 0.0461 | 0.0259 | 2.04 |
| Ga g | 0.0000 | 0.5000 | 0.5000 | 0.0059 | 0.0092 | 0.0109 | 0.0087 | 0.69 |
| Ga b | 0.0000 | 0.0000 | 0.5000 | 0.0076 | 0.0101 | 0.0117 | 0.0098 | 0.77 |
| Ga a | 0.0000 | 0.0000 | 0.0000 | 0.0063 | 0.0101 | 0.0103 | 0.0089 | 0.70 |
| Ga e | 0.5000 | 0.5000 | 0.0000 | 0.0072 | 0.0110 | 0.0124 | 0.0102 | 0.80 |
| Rh i | 0.1167 | 0.1860 | 0.3153 | 0.0064 | 0.0073 | 0.0085 | 0.0074 | 0.58 |
| Rh i | 0.0683 | 0.6729 | 0.8159 | 0.0068 | 0.0072 | 0.0096 | 0.0079 | 0.62 |
| Tl i | 0.5405 | 0.9320 | 0.1974 | 0.0169 | 0.0207 | 0.0266 | 0.0214 | 1.69 |
| Tl i | 0.9677 | 0.3155 | 0.8449 | 0.0157 | 0.0189 | 0.0395 | 0.0247 | 1.95 |
| Tl i | 0.5050 | 0.2705 | 0.2372 | 0.0081 | 0.0114 | 0.0142 | 0.0113 | 0.89 |
| Tl i | 0.5467 | 0.2500 | 0.5856 | 0.0150 | 0.0202 | 0.0351 | 0.0234 | 1.85 |

| T (K) | Mean U of F | Mean U of Ga | Mean U of Rh | Mean U of Tl |
| --- | --- | --- | --- | --- |
| 0 | 0.0044 | 0.0016 | 0.0012 | 0.0018 |
| 100 | 0.0073 | 0.0035 | 0.0029 | 0.0069 |
| 200 | 0.0123 | 0.0064 | 0.0052 | 0.0135 |
| 300 | 0.0176 | 0.0094 | 0.0076 | 0.0202 |
| 400 | 0.0231 | 0.0124 | 0.0101 | 0.0269 |
| 600 | 0.0343 | 0.0185 | 0.0151 | 0.0403 |
| 900 | 0.0511 | 0.0277 | 0.0226 | 0.0604 |

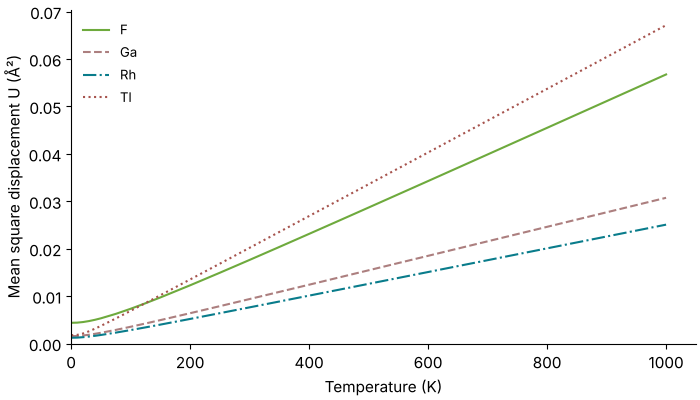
The harmonic mean square displacement along one direction in S1, averaged over directions and over each element's atoms. What remains at 0 K is zero-point motion.

### The strongest X-ray line, worked through

For −1 2 1, d = 3.5344 Å, so 2θ = 25.18° and sin θ/λ = 0.1415 per Å. Each element's sum is over its atoms in the calculated cell of 40, and holds their phases and thermal factors.

| Element | f (electrons) | Sum, real part | Imaginary part |
| --- | --- | --- | --- |
| F | 7.70 | 2.999 | 0.000 |
| Ga | 27.10 | −1.968 | 0.000 |
| Rh | 39.51 | −0.139 | 0.000 |
| Tl | 73.60 | −5.968 | 0.000 |

Adding f times each sum gives |F| = 475.0 electrons. The line's strength is |F|² times the number of equivalent reflections, 2, times the Lorentz and polarisation factor (1 + cos²2θ)/(sin²θ·cos θ) = 39.2. Neutrons have the same form without the factor 1 + cos²2θ.

### Lines

From 2θ = 3.1° to 70°, 347 distinct reflections reach 1% of the strongest for X-rays or for neutrons. These are the 150 strongest. Reflections that overlap are listed apart.

| h k l | d (Å) | 2θ (°) | Equivalents | X-ray F (electrons) | X-ray strength (strongest = 100) | Neutron F (fm) | Neutron strength (strongest = 100) |
| --- | --- | --- | --- | --- | --- | --- | --- |
| 0 1 0 | 10.0785 | 8.77 | 2 | 53.5 | 11.0 | 5.4 | 1.7 |
| 0 1 1 | 6.5417 | 13.52 | 2 | 66.3 | 7.0 | 16.2 | 6.5 |
| 1 0 0 | 5.5494 | 15.96 | 2 | 60.6 | 4.2 | 27.4 | 13.2 |
| 0 0 2 | 5.3890 | 16.44 | 2 | 181.4 | 35.3 | 33.1 | 18.2 |
| 0 1 −2 | 5.3879 | 16.44 | 2 | 77.8 | 6.5 | 11.1 | 2.1 |
| 1 0 −1 | 5.1964 | 17.05 | 2 | 93.4 | 8.7 | 13.3 | 2.7 |
| 1 −1 0 | 5.0494 | 17.55 | 2 | 137.1 | 17.6 | 9.2 | 1.2 |
| 0 2 0 | 5.0392 | 17.59 | 2 | 233.8 | 51.0 | 19.1 | 5.3 |
| 1 1 −1 | 4.7109 | 18.82 | 2 | 39.6 | 1.3 | 20.3 | 5.2 |
| 1 1 0 | 4.6926 | 18.90 | 2 | 76.1 | 4.7 | 4.3 | 0.2 |
| 0 2 −2 | 4.2972 | 20.65 | 2 | 156.6 | 16.4 | 40.5 | 17.5 |
| 0 2 1 | 4.1588 | 21.35 | 2 | 155.6 | 15.2 | 20.1 | 4.0 |
| 1 −2 0 | 3.9026 | 22.77 | 2 | 199.1 | 21.7 | 42.9 | 16.2 |
| 0 1 −3 | 3.7120 | 23.95 | 2 | 265.9 | 34.8 | 2.4 | 0.0 |
| 1 2 −1 | 3.7069 | 23.99 | 2 | 117.3 | 6.8 | 17.2 | 2.4 |
| 1 0 2 | 3.6516 | 24.36 | 2 | 176.0 | 14.7 | 16.2 | 2.0 |
| −1 1 2 | 3.6420 | 24.42 | 2 | 296.8 | 41.6 | 30.3 | 7.1 |
| 0 0 3 | 3.5927 | 24.76 | 2 | 282.1 | 36.5 | 30.8 | 7.1 |
| −1 2 1 | 3.5344 | 25.18 | 2 | 475.0 | 100.0 | 50.6 | 18.6 |
| 1 2 −2 | 3.4356 | 25.91 | 2 | 319.7 | 42.6 | 30.3 | 6.3 |
| 0 2 −3 | 3.3832 | 26.32 | 2 | 147.4 | 8.8 | 16.7 | 1.9 |
| 0 3 0 | 3.3595 | 26.51 | 2 | 227.0 | 20.5 | 25.3 | 4.2 |
| 0 2 2 | 3.2708 | 27.24 | 2 | 253.5 | 24.1 | 43.5 | 11.8 |
| 0 3 −2 | 3.2695 | 27.25 | 2 | 300.5 | 33.8 | 32.6 | 6.6 |
| 1 1 −3 | 3.2274 | 27.62 | 2 | 347.4 | 44.0 | 45.2 | 12.5 |
| 1 1 2 | 3.1982 | 27.87 | 2 | 413.9 | 61.2 | 44.9 | 12.1 |
| 1 2 1 | 3.1540 | 28.27 | 2 | 374.3 | 48.6 | 47.9 | 13.3 |
| 0 1 3 | 3.1301 | 28.49 | 2 | 317.2 | 34.3 | 33.8 | 6.5 |
| 1 −3 1 | 3.0193 | 29.56 | 2 | 399.5 | 50.3 | 61.7 | 20.3 |
| 1 −3 0 | 2.9909 | 29.85 | 2 | 142.5 | 6.3 | 6.8 | 0.2 |
| 0 3 1 | 2.9886 | 29.87 | 2 | 285.8 | 25.2 | 11.3 | 0.7 |
| 1 −1 3 | 2.9606 | 30.16 | 2 | 461.4 | 64.3 | 43.4 | 9.7 |
| −1 1 3 | 2.8952 | 30.86 | 2 | 127.3 | 4.7 | 4.4 | 0.1 |
| 1 3 −1 | 2.8846 | 30.98 | 2 | 286.1 | 23.4 | 37.1 | 6.7 |
| 1 −3 2 | 2.8304 | 31.58 | 2 | 310.2 | 26.3 | 53.8 | 13.7 |
| 1 3 −2 | 2.8037 | 31.89 | 2 | 346.3 | 32.1 | 36.6 | 6.2 |
| 0 1 −4 | 2.7960 | 31.98 | 2 | 254.1 | 17.2 | 27.4 | 3.5 |
| 2 0 0 | 2.7747 | 32.24 | 2 | 612.0 | 98.0 | 73.4 | 24.5 |
| 0 2 −4 | 2.6939 | 33.23 | 2 | 277.8 | 18.9 | 43.5 | 8.1 |
| 2 1 −1 | 2.6582 | 33.69 | 2 | 237.3 | 13.4 | 54.2 | 12.3 |
| 2 −1 1 | 2.6232 | 34.15 | 2 | 281.5 | 18.3 | 62.6 | 16.0 |
| 0 4 −1 | 2.6130 | 34.29 | 2 | 282.6 | 18.3 | 32.1 | 4.2 |
| 2 0 −2 | 2.5982 | 34.49 | 2 | 150.6 | 5.1 | 46.0 | 8.5 |
| 1 3 −3 | 2.5695 | 34.89 | 2 | 358.1 | 28.3 | 54.3 | 11.6 |
| 0 4 −2 | 2.5596 | 35.03 | 2 | 92.9 | 1.9 | 55.3 | 11.9 |
| 1 −3 3 | 2.5224 | 35.56 | 2 | 568.5 | 68.3 | 113.9 | 49.2 |
| 0 4 0 | 2.5196 | 35.60 | 2 | 251.7 | 13.4 | 25.3 | 2.4 |
| 2 1 1 | 2.4431 | 36.76 | 2 | 143.1 | 4.0 | 71.8 | 18.4 |
| −1 3 2 | 2.4425 | 36.77 | 2 | 171.7 | 5.8 | 30.8 | 3.4 |
| 1 −4 0 | 2.3728 | 37.89 | 2 | 208.9 | 8.0 | 19.6 | 1.3 |
| 2 2 −2 | 2.3555 | 38.18 | 2 | 199.9 | 7.2 | 62.3 | 12.9 |
| 2 0 2 | 2.3537 | 38.21 | 2 | 270.1 | 13.2 | 65.7 | 14.3 |
| 1 −4 2 | 2.3517 | 38.24 | 2 | 253.5 | 11.6 | 84.0 | 23.4 |
| 2 2 0 | 2.3463 | 38.33 | 2 | 249.6 | 11.2 | 16.7 | 0.9 |
| 2 0 −3 | 2.3371 | 38.49 | 2 | 404.5 | 29.1 | 76.7 | 19.3 |
| 2 1 −3 | 2.3289 | 38.63 | 2 | 544.1 | 52.2 | 126.2 | 51.9 |
| 1 0 4 | 2.3163 | 38.85 | 2 | 179.6 | 5.6 | 9.3 | 0.3 |
| 1 4 −2 | 2.2978 | 39.17 | 2 | 6.1 | 0.0 | 47.6 | 7.2 |
| 1 3 −4 | 2.2767 | 39.55 | 2 | 172.6 | 5.0 | 6.5 | 0.1 |
| −2 2 2 | 2.2658 | 39.75 | 2 | 30.4 | 0.2 | 48.6 | 7.3 |
| 1 2 3 | 2.2522 | 40.00 | 2 | 166.8 | 4.5 | 2.3 | 0.0 |
| 0 1 −5 | 2.2334 | 40.35 | 2 | 281.9 | 12.7 | 125.4 | 47.4 |
| −2 1 3 | 2.2278 | 40.46 | 2 | 310.6 | 15.3 | 22.2 | 1.5 |
| 1 3 2 | 2.2229 | 40.55 | 2 | 178.5 | 5.0 | 8.4 | 0.2 |
| 2 2 −3 | 2.2067 | 40.86 | 2 | 200.0 | 6.2 | 22.5 | 1.5 |
| 0 2 −5 | 2.2063 | 40.87 | 2 | 185.7 | 5.4 | 21.6 | 1.4 |
| 0 3 3 | 2.1806 | 41.37 | 2 | 702.3 | 74.6 | 186.3 | 100.0 |
| −2 3 1 | 2.1558 | 41.87 | 2 | 300.1 | 13.3 | 83.7 | 19.8 |
| 0 0 5 | 2.1556 | 41.87 | 2 | 305.2 | 13.7 | 47.4 | 6.3 |
| 1 1 −5 | 2.1526 | 41.94 | 2 | 22.3 | 0.1 | 53.2 | 8.0 |
| 2 −1 3 | 2.1294 | 42.42 | 2 | 89.5 | 1.1 | 49.8 | 6.8 |
| 2 −3 2 | 2.1270 | 42.47 | 2 | 313.9 | 14.1 | 54.1 | 8.1 |
| 2 3 −2 | 2.1043 | 42.94 | 2 | 222.6 | 6.9 | 19.5 | 1.0 |
| −1 2 4 | 2.1011 | 43.02 | 2 | 209.7 | 6.1 | 26.3 | 1.9 |
| 1 0 −5 | 2.0968 | 43.11 | 2 | 287.0 | 11.4 | 34.9 | 3.3 |
| 0 3 −5 | 2.0847 | 43.37 | 2 | 142.1 | 2.7 | 45.5 | 5.5 |
| 0 5 −2 | 2.0788 | 43.50 | 2 | 254.7 | 8.8 | 45.5 | 5.5 |
| 2 3 0 | 2.0538 | 44.06 | 2 | 365.9 | 17.6 | 66.6 | 11.5 |
| 1 4 −4 | 2.0191 | 44.85 | 2 | 239.5 | 7.2 | 86.2 | 18.6 |
| 0 5 0 | 2.0157 | 44.93 | 2 | 223.7 | 6.3 | 30.2 | 2.3 |
| 2 2 −4 | 2.0093 | 45.09 | 2 | 111.5 | 1.6 | 59.3 | 8.7 |
| 1 −1 5 | 1.9997 | 45.31 | 2 | 196.1 | 4.7 | 33.0 | 2.7 |
| 2 2 2 | 1.9923 | 45.49 | 2 | 194.7 | 4.6 | 33.6 | 2.7 |
| 2 −3 3 | 1.9709 | 46.01 | 2 | 20.5 | 0.0 | 78.7 | 14.8 |
| 2 −4 0 | 1.9513 | 46.50 | 2 | 75.9 | 0.7 | 49.6 | 5.8 |
| 1 0 5 | 1.9320 | 46.99 | 2 | 237.5 | 6.4 | 23.3 | 1.3 |
| 2 3 1 | 1.9298 | 47.05 | 2 | 253.7 | 7.3 | 79.5 | 14.6 |
| 2 −4 2 | 1.9106 | 47.55 | 2 | 39.0 | 0.2 | 50.7 | 5.8 |
| 0 4 −5 | 1.9089 | 47.60 | 2 | 269.9 | 8.0 | 29.3 | 1.9 |
| 1 −5 3 | 1.8932 | 48.02 | 2 | 260.9 | 7.4 | 26.9 | 1.6 |
| 1 5 −3 | 1.8709 | 48.63 | 2 | 331.9 | 11.6 | 39.6 | 3.4 |
| 2 −2 4 | 1.8645 | 48.81 | 2 | 228.8 | 5.5 | 26.0 | 1.5 |
| −1 5 1 | 1.8498 | 49.22 | 2 | 97.1 | 1.0 | 59.9 | 7.7 |
| 2 1 −5 | 1.8377 | 49.56 | 2 | 225.0 | 5.1 | 10.0 | 0.2 |
| −2 3 3 | 1.8339 | 49.67 | 2 | 357.2 | 12.8 | 22.0 | 1.0 |
| 1 4 −5 | 1.8286 | 49.83 | 2 | 217.3 | 4.7 | 73.3 | 11.2 |
| 1 2 −6 | 1.8116 | 50.33 | 2 | 335.4 | 10.9 | 33.8 | 2.3 |
| 2 4 0 | 1.7898 | 50.98 | 2 | 462.0 | 20.1 | 106.5 | 22.8 |
| 3 −2 0 | 1.7873 | 51.06 | 2 | 332.5 | 10.4 | 78.0 | 12.2 |
| 1 0 −6 | 1.7731 | 51.50 | 2 | 311.8 | 9.0 | 57.2 | 6.5 |
| −3 2 1 | 1.7696 | 51.61 | 2 | 322.2 | 9.5 | 52.0 | 5.3 |
| −2 4 2 | 1.7672 | 51.68 | 2 | 329.5 | 9.9 | 59.5 | 7.0 |
| 1 3 −6 | 1.7474 | 52.31 | 2 | 315.7 | 8.9 | 60.3 | 7.0 |
| 3 1 1 | 1.7225 | 53.13 | 2 | 189.1 | 3.1 | 58.2 | 6.4 |
| 2 4 −4 | 1.7178 | 53.29 | 2 | 256.6 | 5.6 | 63.9 | 7.6 |
| 3 2 −2 | 1.7132 | 53.44 | 2 | 325.1 | 9.0 | 84.3 | 13.2 |
| 2 −5 2 | 1.6988 | 53.93 | 2 | 323.6 | 8.7 | 53.0 | 5.2 |
| 3 0 2 | 1.6880 | 54.30 | 2 | 274.7 | 6.2 | 30.9 | 1.7 |
| 3 −3 0 | 1.6831 | 54.47 | 2 | 282.6 | 6.5 | 61.3 | 6.8 |
| 2 −4 4 | 1.6805 | 54.57 | 2 | 225.2 | 4.1 | 69.2 | 8.6 |
| 1 −3 6 | 1.6725 | 54.85 | 2 | 255.5 | 5.2 | 45.5 | 3.7 |
| 3 −3 1 | 1.6690 | 54.97 | 2 | 296.1 | 7.0 | 68.4 | 8.3 |
| 2 −2 5 | 1.6588 | 55.34 | 2 | 259.8 | 5.3 | 47.8 | 4.0 |
| 1 0 6 | 1.6515 | 55.61 | 2 | 475.3 | 17.5 | 119.1 | 24.8 |
| 1 −6 0 | 1.6478 | 55.74 | 2 | 561.5 | 24.3 | 139.6 | 34.0 |
| 1 −6 3 | 1.6452 | 55.84 | 2 | 267.7 | 5.5 | 40.2 | 2.8 |
| 1 4 −6 | 1.6439 | 55.88 | 2 | 438.6 | 14.7 | 74.2 | 9.5 |
| 0 4 4 | 1.6354 | 56.20 | 2 | 100.6 | 0.8 | 55.9 | 5.4 |
| 1 −5 5 | 1.6315 | 56.35 | 2 | 52.9 | 0.2 | 52.5 | 4.7 |
| 3 1 2 | 1.6224 | 56.69 | 2 | 272.3 | 5.5 | 32.9 | 1.8 |
| −1 3 5 | 1.6212 | 56.74 | 2 | 169.9 | 2.1 | 64.3 | 7.0 |
| 1 6 −3 | 1.6173 | 56.89 | 2 | 344.7 | 8.7 | 52.5 | 4.6 |
| 2 3 3 | 1.6157 | 56.95 | 2 | 431.6 | 13.7 | 64.8 | 7.1 |
| 2 0 5 | 1.6105 | 57.15 | 2 | 316.1 | 7.3 | 45.8 | 3.5 |
| 3 3 −1 | 1.6004 | 57.54 | 2 | 222.2 | 3.5 | 58.2 | 5.6 |
| 2 2 4 | 1.5991 | 57.59 | 2 | 223.1 | 3.6 | 85.0 | 12.0 |
| 3 −1 3 | 1.5973 | 57.67 | 2 | 354.8 | 9.0 | 60.8 | 6.1 |
| 1 −4 6 | 1.5935 | 57.82 | 2 | 302.7 | 6.5 | 55.1 | 5.0 |
| 0 5 3 | 1.5865 | 58.10 | 2 | 289.8 | 5.9 | 0.7 | 0.0 |
| −1 6 1 | 1.5765 | 58.50 | 2 | 204.7 | 2.9 | 53.6 | 4.6 |
| 1 1 −7 | 1.5723 | 58.67 | 2 | 238.3 | 3.9 | 79.8 | 10.2 |
| 1 6 0 | 1.5705 | 58.75 | 2 | 404.7 | 11.2 | 84.5 | 11.5 |
| 0 2 6 | 1.5651 | 58.97 | 2 | 327.8 | 7.3 | 49.0 | 3.8 |
| 0 6 −5 | 1.5391 | 60.07 | 2 | 316.1 | 6.5 | 51.8 | 4.2 |
| 3 −3 3 | 1.5382 | 60.10 | 2 | 317.4 | 6.5 | 28.3 | 1.2 |
| −3 2 4 | 1.5049 | 61.58 | 2 | 277.1 | 4.7 | 33.6 | 1.7 |
| 2 −6 0 | 1.4954 | 62.01 | 2 | 43.0 | 0.1 | 75.3 | 8.4 |
| 2 4 −6 | 1.4816 | 62.65 | 2 | 65.2 | 0.3 | 77.8 | 8.8 |
| 1 2 6 | 1.4568 | 63.84 | 2 | 333.1 | 6.3 | 42.6 | 2.6 |
| −2 2 6 | 1.4476 | 64.30 | 2 | 496.8 | 13.8 | 151.5 | 32.2 |
| −1 5 4 | 1.4389 | 64.73 | 2 | 317.2 | 5.6 | 54.5 | 4.1 |
| 0 6 −6 | 1.4324 | 65.06 | 2 | 218.3 | 2.6 | 73.5 | 7.5 |
| 2 0 6 | 1.4310 | 65.14 | 2 | 131.5 | 0.9 | 104.4 | 15.0 |
| 1 7 −2 | 1.4227 | 65.56 | 2 | 125.3 | 0.8 | 58.6 | 4.7 |
| 1 7 −3 | 1.4161 | 65.91 | 2 | 306.5 | 5.0 | 31.1 | 1.3 |
| 1 7 −1 | 1.4048 | 66.50 | 2 | 233.0 | 2.8 | 109.8 | 16.1 |
| 0 2 −8 | 1.3980 | 66.87 | 2 | 155.0 | 1.2 | 61.4 | 5.0 |
| 1 2 −8 | 1.3895 | 67.34 | 2 | 224.1 | 2.5 | 61.2 | 4.9 |
| 4 0 0 | 1.3874 | 67.45 | 2 | 267.6 | 3.6 | 60.8 | 4.9 |
| 4 −2 0 | 1.3682 | 68.53 | 2 | 55.2 | 0.1 | 91.2 | 10.7 |

## Limits

As a test, six supercells were drawn from the harmonic phonons' own distribution of displacements, with zero-point motion. This is the rms force that the harmonic constants miss in them, as a share of the whole, at the first of 100, 300 and 600 K where it passes 40%. The test's supercell is smaller than the phonons', and has harmonic constants of its own. A large share need not shift an element's mean frequency much.

| T (K) | All atoms of S1 | F | Ga | Rh | Tl |
| --- | --- | --- | --- | --- | --- |
| 600 | 42% | 43% | 36% | 29% | 58% |

Texture, absorption, anomalous scattering and diffuse scattering are left out. Neutrons are strongly absorbed by natural Rh, and that absorption is left out. In S1 42% of the rms force at 600 K isn't harmonic, so its values at that temperature and above are rough. No separate long-range electric term is added to the phonons, so the splitting of longitudinal from transverse optical modes is missing at Γ and rough near it.
